# Surface energies, cleavage and equilibrium shape: Eu3LuMg, polymorph F3

Eu3LuMg is treated as an alloy, with no charges.

## Set-up

The slabs are cut from polymorph F3, in its state F3-1, as DFT relaxed it. Miller indices refer to the conventional Ama2 cell with a = 5.544, b = 5.762 and c = 68.325 Å, α = 90.0°, β = 90.0° and γ = 90.0°.

A face's energy γ is what it costs to make a unit of its area, found from a slab with two faces: γ = (E_slab − N e_crystal)/2A, where the slab has N atoms and A is the area of one side. It sets which faces a crystal shows, where it cleaves, and how much small particles or thin films pay for their surface.

The many faces and cuts are ranked first in PET-OMat, an open machine-learned potential trained on PBE and PBE+U, with the D3 dispersion correction added. The faces tried are the lattice's densest planes and those whose planes of atoms lie furthest apart. Each is cut between every two planes of atoms, through a plane whose atoms can be shared between the two sides, and along the path that breaks the weakest bonds, which needn't be flat. Every slab has the crystal's own composition. The lowest cuts are relaxed with their middle held, first in their own symmetry and then after a random shake of 0.1 Å.

## The ranking in PET-OMat

| Face | Spacing of lattice planes (Å) | Widest empty space between planes of atoms (Å) | Faces of its kind, with their opposites |
| --- | --- | --- | --- |
| (001) | 34.16 | 2.76 | 2 |
| (011) | 5.74 | 0.32 | 4 |
| (013) | 5.59 | 0.49 | 4 |
| (100) | 5.54 | 2.77 | 2 |
| (102) | 5.47 | 0.34 | 4 |
| (015) | 5.31 | 0.51 | 4 |
| (104) | 5.27 | 0.44 | 4 |
| (106) | 4.99 | 0.58 | 4 |
| (017) | 4.96 | 0.74 | 4 |
| (108) | 4.65 | 0.31 | 4 |
| (010) | 2.88 | 2.12 | 2 |
| (110) | 2.00 | 1.47 | 4 |
| (120) | 2.56 | 1.28 | 4 |

For the cuts that were relaxed the program returned the following, with energies in J/m². Each relaxation has at most 90 steps, and a shake is kept only if it gains over 0.02 J/m² and 4%. A result is rejected if an atom moves over 3 Å, atoms come too close, the slab swells by 2.4 Å or its surface energy falls below −0.03 J/m², which may also drop a real reconstruction. Broken bonds are counted for one surface cell, whose area is given. A bond's cutoff is put in the widest gap among that pair's distances in the crystal, between 1.15 and 1.4 times the shortest, which gives 4.92 Å for Eu–Eu, 4.72 Å for Eu–Lu, 4.32 Å for Eu–Mg, 4.22 Å for Lu–Lu and 4.13 Å for Lu–Mg.

| Face | Atoms | Area (Å²) | Like sides | Broken bonds | Largest move (Å) | As cut | Relaxed | Shaken |
| --- | --- | --- | --- | --- | --- | --- | --- | --- |
| (001) | 30 | 31.9 | no | 8 Eu–Eu | 0.61 | 0.499 | 0.478 | 0.478 |
| (001) | 30 | 31.9 | no | 8 Eu–Eu | 0.36 | 0.502 | 0.479 | 0.479 |
| (001) | 30 | 31.9 | no | 8 Eu–Eu | 0.29 | 0.491 | 0.479 | 0.479 |
| (001) | 30 | 31.9 | no | 8 Eu–Eu | 0.58 | 0.507 | 0.481 | 0.481 |
| (001) | 30 | 31.9 | no | 8 Eu–Eu | 0.65 | 0.519 | 0.488 | 0.488 |
| (100) | 60 | 196.8 | yes | 8 Eu–Mg, 4 Lu–Mg, 32 Eu–Eu, 7 Lu–Lu | 0.16 | 0.670 | 0.661 | 0.661 |
| (010) | 120 | 378.8 | yes | 14 Lu–Lu, 8 Lu–Mg, 16 Eu–Mg, 64 Eu–Eu | 0.24 | 0.681 | 0.668 | 0.668 |
| (011) | 60 | 190.1 | no | 34 Eu–Eu, 4 Lu–Mg, 8 Eu–Mg, 6 Lu–Lu | 0.47 | 0.698 | 0.680 | 0.680 |
| (011) | 120 | 380.1 | no | 68 Eu–Eu, 8 Lu–Mg, 16 Eu–Mg, 12 Lu–Lu | 0.45 | 0.698 | 0.681 | 0.681 |
| (011) | 60 | 190.1 | no | 34 Eu–Eu, 8 Eu–Mg, 4 Lu–Mg, 6 Lu–Lu | 0.43 | 0.699 | 0.682 | 0.682 |
| (011) | 60 | 190.1 | no | 4 Lu–Mg, 8 Eu–Mg, 6 Lu–Lu, 34 Eu–Eu | 0.42 | 0.697 | 0.682 | 0.682 |
| (010) | 120 | 378.8 | yes | 12 Lu–Lu, 8 Lu–Mg, 20 Eu–Mg, 66 Eu–Eu | 0.55 | 0.714 | 0.690 | 0.690 |
| (011) | 60 | 190.1 | no | 34 Eu–Eu, 8 Eu–Mg, 4 Lu–Mg, 8 Lu–Lu | 0.46 | 0.716 | 0.698 | 0.698 |
| (010) | 120 | 378.8 | yes | 16 Lu–Lu, 8 Lu–Mg, 68 Eu–Eu, 16 Eu–Mg | 0.47 | 0.718 | 0.698 | 0.698 |
| (102) | 60 | 199.4 | no | 36 Eu–Eu, 8 Eu–Mg, 4 Lu–Mg, 7 Lu–Lu | 0.35 | 0.716 | 0.703 | 0.703 |
| (102) | 60 | 199.4 | no | 36 Eu–Eu, 8 Eu–Mg, 4 Lu–Mg, 7 Lu–Lu | 0.36 | 0.715 | 0.703 | 0.703 |
| (102) | 60 | 199.4 | no | 36 Eu–Eu, 8 Eu–Mg, 4 Lu–Mg, 7 Lu–Lu | 0.31 | 0.716 | 0.703 | 0.703 |
| (102) | 120 | 398.8 | no | 72 Eu–Eu, 16 Eu–Mg, 8 Lu–Mg, 14 Lu–Lu | 0.31 | 0.717 | 0.704 | 0.704 |
| (110) | 150 | 546.3 | yes | 22 Lu–Lu, 16 Lu–Mg, 32 Eu–Mg, 92 Eu–Eu | 0.32 | 0.735 | 0.716 | 0.713 |
| (013) | 60 | 195.4 | no | 38 Eu–Eu, 8 Eu–Mg, 4 Lu–Mg, 6 Lu–Lu | 0.30 | 0.733 | 0.717 | 0.717 |
| (013) | 120 | 390.7 | no | 76 Eu–Eu, 16 Eu–Mg, 8 Lu–Mg, 12 Lu–Lu | 0.34 | 0.733 | 0.717 | 0.717 |
| (013) | 60 | 195.4 | no | 38 Eu–Eu, 8 Eu–Mg, 4 Lu–Mg, 6 Lu–Lu | 0.34 | 0.733 | 0.717 | 0.717 |
| (013) | 60 | 195.4 | no | 38 Eu–Eu, 8 Eu–Mg, 4 Lu–Mg, 6 Lu–Lu | 0.32 | 0.730 | 0.719 | 0.719 |
| (017) | 60 | 219.9 | no | 46 Eu–Eu, 8 Eu–Mg, 4 Lu–Mg, 6 Lu–Lu | 0.28 | 0.733 | 0.727 | 0.727 |
| (104) | 60 | 206.9 | no | 40 Eu–Eu, 8 Eu–Mg, 4 Lu–Mg, 7 Lu–Lu | 0.26 | 0.736 | 0.730 | 0.730 |
| (015) | 60 | 205.5 | no | 42 Eu–Eu, 8 Eu–Mg, 4 Lu–Mg, 6 Lu–Lu | 0.28 | 0.741 | 0.732 | 0.732 |
| (015) | 120 | 411.1 | no | 80 Eu–Eu, 16 Eu–Mg, 12 Lu–Lu, 14 Lu–Mg, 2 Eu–Lu | 0.42 | 0.755 | 0.735 | 0.735 |
| (015) | 60 | 205.5 | no | 40 Eu–Eu, 8 Eu–Mg, 6 Lu–Lu, 7 Lu–Mg, 1 Eu–Lu | 0.42 | 0.755 | 0.735 | 0.735 |
| (108) | 60 | 234.7 | no | 47 Eu–Eu, 10 Eu–Mg, 4 Lu–Mg, 7 Lu–Lu | 0.29 | 0.743 | 0.735 | 0.735 |
| (106) | 60 | 218.9 | no | 44 Eu–Eu, 8 Eu–Mg, 4 Lu–Mg, 7 Lu–Lu | 0.19 | 0.742 | 0.735 | 0.735 |
| (013) | 60 | 195.4 | no | 38 Eu–Eu, 8 Eu–Mg, 4 Lu–Mg, 8 Lu–Lu | 0.31 | 0.746 | 0.737 | 0.737 |
| (015) | 60 | 205.5 | no | 40 Eu–Eu, 8 Eu–Mg, 6 Lu–Lu, 7 Lu–Mg, 1 Eu–Lu | 1.24 | 0.759 | 0.738 | 0.738 |
| (120) | 120 | 426.9 | no | 78 Eu–Eu, 24 Eu–Mg, 12 Lu–Mg, 15 Lu–Lu | 0.57 | 0.760 | 0.738 | 0.738 |
| (017) | 120 | 439.9 | no | 20 Eu–Mg, 82 Eu–Eu, 20 Lu–Mg, 12 Lu–Lu, 4 Eu–Lu | 0.45 | 0.766 | 0.739 | 0.739 |
| (017) | 60 | 219.9 | no | 46 Eu–Eu, 8 Eu–Mg, 4 Lu–Mg, 8 Lu–Lu | 0.28 | 0.747 | 0.739 | 0.739 |
| (104) | 60 | 206.9 | no | 10 Eu–Mg, 39 Eu–Eu, 4 Lu–Mg, 7 Lu–Lu | 0.39 | 0.750 | 0.739 | 0.739 |
| (017) | 120 | 439.9 | no | 20 Eu–Mg, 82 Eu–Eu, 20 Lu–Mg, 12 Lu–Lu, 4 Eu–Lu | 0.43 | 0.767 | 0.740 | 0.740 |
| (120) | 120 | 426.9 | yes | 78 Eu–Eu, 24 Eu–Mg, 12 Lu–Mg, 15 Lu–Lu | 0.41 | 0.756 | 0.742 | 0.742 |
| (120) | 120 | 426.9 | no | 78 Eu–Eu, 24 Eu–Mg, 12 Lu–Mg, 15 Lu–Lu, 2 Eu–Lu | 0.59 | 0.767 | 0.745 | 0.745 |
| (108) | 60 | 234.7 | no | 50 Eu–Eu, 8 Eu–Mg, 4 Lu–Mg, 7 Lu–Lu | 0.21 | 0.753 | 0.746 | 0.746 |
| (104) | 60 | 206.9 | no | 38 Eu–Eu, 8 Eu–Mg, 1 Eu–Lu, 7 Lu–Mg, 7 Lu–Lu | 0.53 | 0.766 | 0.746 | 0.746 |
| (104) | 60 | 206.9 | no | 7 Lu–Mg, 1 Eu–Lu, 7 Lu–Lu, 38 Eu–Eu, 8 Eu–Mg | 0.56 | 0.767 | 0.746 | 0.746 |
| (015) | 60 | 205.5 | no | 42 Eu–Eu, 8 Eu–Mg, 4 Lu–Mg, 8 Lu–Lu | 0.24 | 0.755 | 0.747 | 0.747 |
| (017) | 60 | 219.9 | no | 44 Eu–Eu, 12 Eu–Mg, 4 Lu–Mg, 6 Lu–Lu | 0.27 | 0.757 | 0.750 | 0.750 |
| (110) | 150 | 546.3 | no | 92 Eu–Eu, 32 Eu–Mg, 2 Eu–Lu, 16 Lu–Mg, 22 Lu–Lu | 0.56 | 0.770 | 0.751 | 0.751 |
| (108) | 60 | 234.7 | no | 44 Eu–Eu, 8 Eu–Mg, 10 Lu–Mg, 2 Eu–Lu, 7 Lu–Lu | 0.62 | 0.777 | 0.753 | 0.753 |
| (108) | 120 | 469.3 | no | 87 Eu–Eu, 18 Eu–Mg, 20 Lu–Mg, 4 Eu–Lu, 14 Lu–Lu | 0.64 | 0.783 | 0.756 | 0.756 |
| (108) | 120 | 469.3 | no | 87 Eu–Eu, 18 Eu–Mg, 20 Lu–Mg, 4 Eu–Lu, 14 Lu–Lu | 0.64 | 0.784 | 0.757 | 0.757 |
| (110) | 150 | 546.3 | yes | 32 Eu–Mg, 16 Lu–Mg, 22 Lu–Lu, 92 Eu–Eu | 0.35 | 0.771 | 0.760 | 0.760 |
| (106) | 60 | 218.9 | no | 40 Eu–Eu, 10 Eu–Mg, 7 Lu–Mg, 7 Lu–Lu, 2 Eu–Lu | 0.62 | 0.784 | 0.761 | 0.761 |
| (106) | 120 | 437.9 | no | 79 Eu–Eu, 22 Eu–Mg, 14 Lu–Mg, 14 Lu–Lu, 4 Eu–Lu | 0.62 | 0.789 | 0.764 | 0.764 |
| (106) | 120 | 437.9 | no | 79 Eu–Eu, 22 Eu–Mg, 14 Lu–Mg, 14 Lu–Lu, 4 Eu–Lu | 0.62 | 0.790 | 0.765 | 0.765 |
| (120) | 120 | 426.9 | yes | 21 Lu–Lu, 12 Lu–Mg, 24 Eu–Mg, 78 Eu–Eu | 0.62 | 0.815 | 0.782 | 0.782 |

A face's best cut is its lowest, though a tie within 5% goes to one with like sides, and then to the one with fewest atoms. The whole ranking took 4 minutes on a machine with 16 CPU cores.

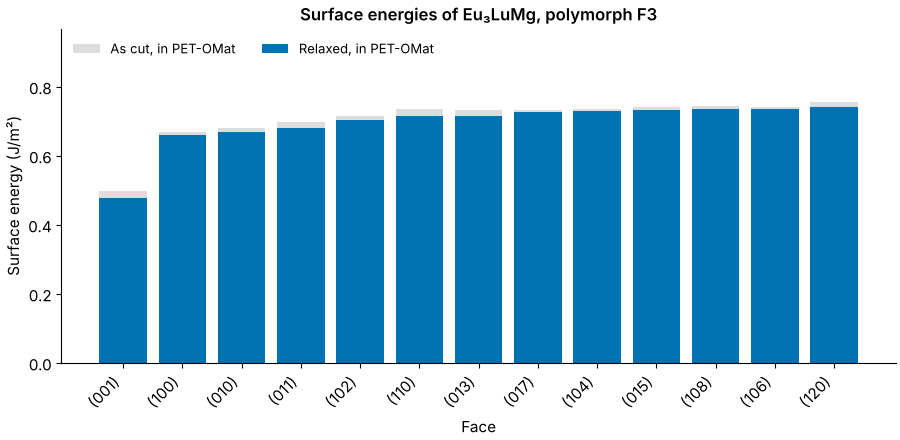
The energy of each face's best cut, before and after relaxing in PET-OMat.

## The equilibrium shape

By Wulff's construction, the shape of least surface energy for its volume has each face at a distance from the centre in proportion to its γ. A face whose plane lies outside the others' doesn't appear. Where a slab's sides differ, both get their mean energy.

| Face | γ (J/m²) | Share of the area |
| --- | --- | --- |
| (001) | 0.478 | 36% |
| (100) | 0.661 | 12% |
| (010) | 0.668 | 6% |
| (011) | 0.680 | 6% |
| (102) | 0.703 | under 1% |
| (110) | 0.716 | 20% |
| (013) | 0.717 | none |
| (017) | 0.727 | 9% |
| (104) | 0.730 | none |
| (015) | 0.732 | none |
| (108) | 0.735 | 6% |
| (106) | 0.735 | 2% |
| (120) | 0.742 | 2% |

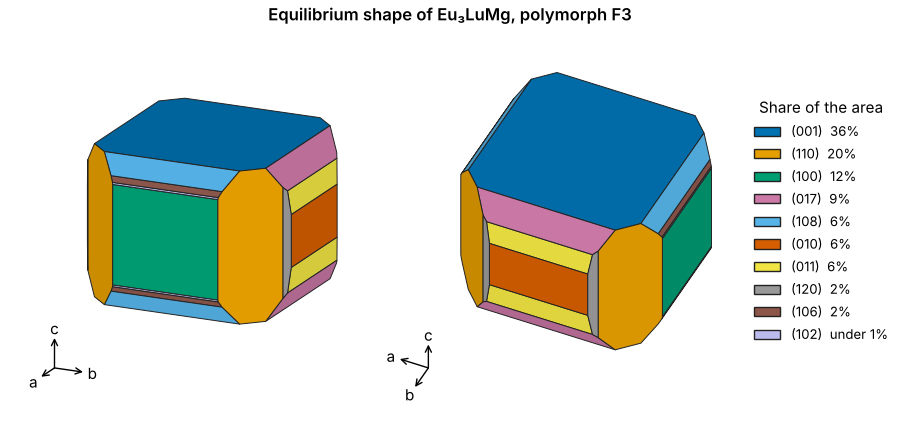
The equilibrium shape by Wulff's construction from PET-OMat's surface energies, seen from two directions. Faces that symmetry makes equal share a colour with their opposites, and the arrows are the cell's edges.

The mean over the area is Σ share × γ = 0.622 J/m², and the faces' spread about it is 18% of that. With the distances in units of γ, the shape has an area of 6.962 and a volume of 1.443, so its shape factor A/V^(2/3) is 5.45, against (36π)^(1/3) = 4.84 for a sphere. The crystal has 36.37 Å³ an atom, so a particle whose volume is that of a cube of side L has a surface energy per atom of 38.82 meV/Å² × 5.45 × 36.37 Å³/L, which is 154 meV for 5 nm, 38 meV for 20 nm and 8 meV for 100 nm.

## The slabs' thickness

Low cuts are relaxed again in PET-OMat, and then with more repeats and a deeper skin of free atoms. They aren't shaken, so they can lie above the ranking's values. It returned:

| Face | Atoms | Thickness (Å) | Energy (eV) | Crystal's energy per atom (eV) | γ (J/m²) |
| --- | --- | --- | --- | --- | --- |
| (001) | 30 | 31.41 | −227.6678 | −7.652480 | 0.4782 |
| (001) | 60 | 65.58 | −457.4840 | −7.652480 | 0.4175 |
| (001) | 90 | 99.74 | −687.3197 | −7.652480 | 0.3520 |
| (100) | 60 | 8.32 | −442.9224 | −7.652709 | 0.6609 |
| (100) | 90 | 13.86 | −672.4523 | −7.652709 | 0.6630 |
| (100) | 120 | 19.40 | −902.2227 | −7.652709 | 0.6553 |
| (017) | 60 | 12.82 | −439.2176 | −7.652746 | 0.7266 |
| (017) | 90 | 17.78 | −668.9620 | −7.652746 | 0.7207 |
| (017) | 120 | 22.74 | −898.6693 | −7.652746 | 0.7161 |

## Result

No slab was finished in DFT. In PET-OMat the lowest face is (001) at 0.48 J/m². Its cut breaks 8 Eu–Eu bonds in each surface cell. Making two such faces takes 2γ = 0.96 J/m², or 60 meV/Å². In PET-OMat the 13 faces run from 0.48 to 0.74 J/m².

By PET-OMat's energies the equilibrium crystal has the most area on (001) (36% of its area), (110) (20%) and (100) (12%), with a mean of 0.62 J/m².

## Limits

The faces are clean, in vacuum and at 0 K, and have the crystal's own composition. A rearrangement that one shake missed, a reconstruction in a larger cell, another termination or adsorbed molecules could lower them. (001) has no DFT value, since its run didn't finish. (100) has no DFT value, since its run didn't finish. PET-OMat's values have no error bar, and it has no explicit spins, though this crystal is a magnet.


The potential's γ falls with the slab's thickness, on (001) from 0.48 J/m² at 30 atoms to 0.35 at 90, probably as DFT's crystal
  isn't at the potential's own minimum. So its γ are probably too low, and its ranking is rough.